# Infrared spectrum and reflectivity: AlAg10B5Se6S8, polymorph F1

The nominal charges in AlAg10B5Se6S8 are Al +3, Ag +1, B +3, Se -2 and S -2.

Polymorph F1 of AlAg10B5Se6S8 has several orderings, and each that is calculated stands for those nearest to it. At 300 K, ordering F1-1 (P1) stands for 94% of the polymorph. Orderings that stand for the other 6% weren't taken further.

## The lines

A vibration absorbs infrared light if it moves charge. Its dipole p is the sum over the atoms of the Born charge times the mass-weighted eigenvector over the root of the mass. The modes are from r²SCAN+rVV10 and the Born charges from r²SCAN, both in our DFT code. A line's strength, averaged over directions, is 974.88 |p|² in km/mol of cells, with p in e/√amu. For the strongest, at 861 cm⁻¹ (A), that is 974.88 × 1.47362 = 1436.6 km/mol, and the cell holds one formula unit.

| cm⁻¹ | µm | Symmetry | Strength (km/mol per formula unit) | Share of all (%) | Share along x, y, z (%) | Kinetic energy and motion |
| --- | --- | --- | --- | --- | --- | --- |
| 17.6 | 569.6 | A | 10.3 | 0.1 | 6 57 37 | Ag 90% |
| 23.0 | 433.9 | A | 9.33 | 0.1 | 1 7 92 | Ag 84% |
| 27.7 | 360.8 | A | 22.3 | 0.3 | 13 59 29 | Ag 81% |
| 31.7 | 315.3 | A | 0.565 | 0.0 | 59 0 41 | Ag 90% |
| 32.5 | 307.9 | A | 5.97 | 0.1 | 18 71 11 | Ag 89% |
| 36.0 | 277.9 | A | 3.23 | 0.0 | 45 40 16 | Ag 77%, Se 20% |
| 37.7 | 265.0 | A | 7.21 | 0.1 | 20 8 73 | Ag 90% |
| 42.2 | 237.2 | A | 20.1 | 0.3 | 18 31 51 | Ag 81% |
| 43.5 | 230.1 | A | 3.79 | 0.0 | 41 1 58 | Ag 89% |
| 44.8 | 223.0 | A | 7.74 | 0.1 | 2 3 96 | Ag 81% |
| 46.0 | 217.5 | A | 16.5 | 0.2 | 78 9 12 | Ag 79%, Se 15% |
| 50.8 | 197.0 | A | 12.4 | 0.2 | 6 1 93 | Ag 82% |
| 54.0 | 185.3 | A | 5.78 | 0.1 | 1 53 46 | Ag 87% |
| 55.4 | 180.6 | A | 8.15 | 0.1 | 2 20 78 | Ag 74%, Se 15% |
| 55.9 | 178.9 | A | 11.0 | 0.1 | 61 28 11 | Ag 82% |
| 58.9 | 169.9 | A | 1.90 | 0.0 | 2 63 35 | Ag 76% |
| 61.3 | 163.2 | A | 0.220 | 0.0 | 64 33 3 | Ag 80% |
| 62.9 | 159.0 | A | 7.88 | 0.1 | 46 3 51 | Ag 74%, Se 20% |
| 66.1 | 151.2 | A | 6.32 | 0.1 | 2 54 44 | Ag 84% |
| 69.0 | 145.0 | A | 11.2 | 0.1 | 1 21 78 | Ag 76%, Se 19% |
| 72.6 | 137.8 | A | 5.82 | 0.1 | 13 13 75 | Ag 86% |
| 76.9 | 130.0 | A | 6.53 | 0.1 | 1 96 3 | Ag 72%, Se 23% |
| 81.1 | 123.3 | A | 5.16 | 0.1 | 1 45 53 | Ag 67%, Se 23% |
| 83.3 | 120.0 | A | 19.5 | 0.2 | 8 31 61 | Ag 56%, Se 26% |
| 89.6 | 111.6 | A | 105 | 1.3 | 55 15 30 | Se 48%, Ag 35% |
| 91.2 | 109.7 | A | 8.26 | 0.1 | 96 3 1 | Ag 68%, Se 22% |
| 96.6 | 103.5 | A | 8.11 | 0.1 | 2 30 69 | Ag 82% |
| 100.7 | 99.3 | A | 13.6 | 0.2 | 22 55 23 | S 40%, Ag 36%, Se 18% |
| 102.2 | 97.9 | A | 3.26 | 0.0 | 2 97 1 | Ag 40%, Se 33%, S 24% |
| 109.5 | 91.4 | A | 45.0 | 0.6 | 4 95 1 | S 45%, Ag 33% |
| 111.6 | 89.6 | A | 36.9 | 0.5 | 2 1 97 | Se 47%, Ag 30%, S 16% |
| 115.3 | 86.8 | A | 10.6 | 0.1 | 26 68 5 | Ag 57%, Se 28% |
| 127.0 | 78.7 | A | 3.68 | 0.0 | 31 3 66 | Se 62%, Ag 16% |
| 127.3 | 78.6 | A | 12.3 | 0.2 | 64 33 2 | Se 53%, Ag 27%, S 17% |
| 129.6 | 77.2 | A | 60.4 | 0.8 | 72 20 8 | Se 46%, Ag 28%, S 20% |
| 135.9 | 73.6 | A | 18.0 | 0.2 | 16 37 47 | Se 35%, S 34%, Ag 28% |
| 136.4 | 73.3 | A | 14.2 | 0.2 | 14 75 11 | Se 51%, Ag 27%, S 15% |
| 142.2 | 70.3 | A | 7.82 | 0.1 | 2 0 98 | S 39%, Se 36%, Ag 18% |
| 146.4 | 68.3 | A | 32.7 | 0.4 | 22 77 0 | Se 46%, Ag 38% |
| 151.7 | 65.9 | A | 48.8 | 0.6 | 82 12 5 | S 34%, Se 30%, Ag 29% |
| 154.7 | 64.6 | A | 42.7 | 0.5 | 3 95 2 | Se 39%, S 37%, Ag 21% |
| 160.5 | 62.3 | A | 32.5 | 0.4 | 45 11 44 | Se 62%, Ag 22% |
| 163.7 | 61.1 | A | 35.0 | 0.4 | 0 0 100 | Se 48%, S 27%, Ag 21% |
| 165.6 | 60.4 | A | 9.79 | 0.1 | 28 13 59 | Se 53%, Ag 23%, S 21% |
| 171.3 | 58.4 | A | 8.55 | 0.1 | 7 29 64 | Se 38%, S 31%, Ag 24% |
| 177.5 | 56.4 | A | 14.4 | 0.2 | 0 34 66 | Se 36%, S 33%, Ag 28% |
| 180.2 | 55.5 | A | 20.7 | 0.3 | 89 11 0 | Se 43%, Ag 32%, S 22% |
| 182.1 | 54.9 | A | 9.12 | 0.1 | 23 0 77 | Se 53%, Ag 32% |
| 189.7 | 52.7 | A | 59.9 | 0.8 | 20 66 15 | Se 65%, Ag 25% |
| 194.9 | 51.3 | A | 12.7 | 0.2 | 50 4 46 | Se 47%, Ag 27%, S 23% |
| 199.2 | 50.2 | A | 10.1 | 0.1 | 7 89 5 | S 70%, Se 19% |
| 200.0 | 50.0 | A | 3.19 | 0.0 | 30 68 3 | S 44%, Se 38% |
| 212.7 | 47.0 | A | 2.77 | 0.0 | 0 47 53 | S 54%, Se 30% |
| 216.0 | 46.3 | A | 5.52 | 0.1 | 23 10 67 | S 53%, Se 30% |
| 221.7 | 45.1 | A | 17.0 | 0.2 | 0 68 32 | S 62%, Se 28% |
| 234.4 | 42.7 | A | 5.42 | 0.1 | 70 6 24 | S 71%, Se 20% |
| 236.6 | 42.3 | A | 13.3 | 0.2 | 2 95 3 | S 53%, Se 29% |
| 245.6 | 40.7 | A | 19.4 | 0.2 | 28 1 71 | S 79% |
| 255.1 | 39.2 | A | 20.6 | 0.3 | 58 26 16 | S 75%, Se 15% |
| 265.5 | 37.7 | A | 13.9 | 0.2 | 26 26 47 | S 71% |
| 276.4 | 36.2 | A | 23.7 | 0.3 | 4 74 23 | S 71% |
| 285.0 | 35.1 | A | 13.2 | 0.2 | 11 87 2 | S 74% |
| 316.7 | 31.6 | A | 73.0 | 0.9 | 11 16 73 | S 70% |
| 326.8 | 30.6 | A | 208 | 2.6 | 21 8 71 | S 48%, Al 34% |
| 333.2 | 30.0 | A | 236 | 3.0 | 66 0 34 | S 42%, Al 40% |
| 338.5 | 29.5 | A | 254 | 3.2 | 80 1 19 | Al 58%, S 25% |
| 349.8 | 28.6 | A | 27.4 | 0.3 | 98 0 2 | B 77%, S 20% |
| 358.1 | 27.9 | A | 26.3 | 0.3 | 73 20 7 | S 64%, B 26% |
| 374.2 | 26.7 | A | 21.9 | 0.3 | 0 99 1 | S 65%, B 27% |
| 378.4 | 26.4 | A | 120 | 1.5 | 1 74 25 | S 60%, B 17%, Al 16% |
| 401.8 | 24.9 | A | 52.8 | 0.7 | 0 100 0 | S 49%, B 48% |
| 404.8 | 24.7 | A | 162 | 2.0 | 5 95 0 | S 50%, Al 30%, B 17% |
| 407.4 | 24.5 | A | 90.3 | 1.1 | 3 79 18 | B 54%, S 40% |
| 454.6 | 22.0 | A | 24.8 | 0.3 | 4 68 27 | S 86% |
| 481.5 | 20.8 | A | 10.6 | 0.1 | 26 62 12 | S 95% |
| 590.8 | 16.9 | A | 421 | 5.3 | 44 25 32 | B 89% |
| 619.6 | 16.1 | A | 241 | 3.0 | 19 72 9 | B 84%, S 16%; stretches B–S |
| 633.1 | 15.8 | A | 241 | 3.0 | 5 10 84 | B 85%; stretches B–S |
| 637.1 | 15.7 | A | 332 | 4.2 | 79 11 10 | B 85%; stretches B–S |
| 686.6 | 14.6 | A | 311 | 3.9 | 27 50 23 | B 84%, S 16%; stretches B–S |
| 721.5 | 13.9 | A | 281 | 3.6 | 81 1 18 | B 85%; stretches B–S |
| 724.9 | 13.8 | A | 332 | 4.2 | 53 3 44 | B 84%; stretches B–S |
| 804.0 | 12.4 | A | 475 | 6.0 | 4 70 26 | B 84%, S 15%; stretches B–S |
| 860.5 | 11.6 | A | 1437 | 18.1 | 2 56 42 | B 84%, S 16%; stretches B–S |
| 866.8 | 11.5 | A | 681 | 8.6 | 6 3 91 | B 82%, S 17%; stretches B–S |
| 932.6 | 10.7 | A | 538 | 6.8 | 25 13 62 | B 85%; stretches B–S |
| 944.2 | 10.6 | A | 300 | 3.8 | 6 8 86 | B 85%; stretches B–S |

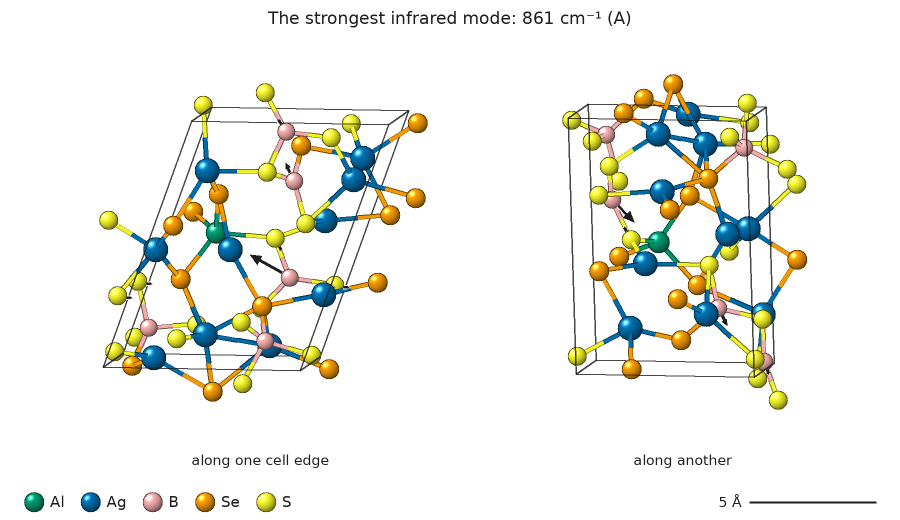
The strongest infrared mode of ordering F1-1 (P1), at 861 cm⁻¹ (A). Its kinetic energy and motion: B 84%, S 16%; stretches B–S. The arrows give the atoms' displacements, much enlarged and seen along two edges of the cell. Those under 15% of the largest are left out.

## The spectrum

A line's oscillator tensor is S(αβ) = 4π(e²/4πε₀) p(α) p(β)/V, with e²/4πε₀ = 14.400 eV Å and V = 590.75 Å³, times 521.47² to put it in cm⁻². With ε∞, from the permittivity's run, in the last row:

| cm⁻¹ | S xx | yy | zz | yz | xz | xy |
| --- | --- | --- | --- | --- | --- | --- |
| 17.6 | 53 | 501 | 323 | -402 | 130 | -162 |
| 23.0 | 4 | 58 | 736 | 206 | 55 | 15 |
| 27.7 | 246 | 1116 | 544 | 779 | 366 | 524 |
| 31.7 | 28 | 0 | 20 | 0 | 24 | 0 |
| 32.5 | 91 | 364 | 54 | 141 | -70 | -182 |
| 36.0 | 123 | 109 | 43 | -69 | -73 | 116 |
| 37.7 | 122 | 47 | 447 | -146 | 233 | -76 |
| 42.2 | 313 | 538 | 870 | 684 | -522 | -410 |
| 43.5 | 133 | 4 | 187 | 26 | -158 | -22 |
| 44.8 | 11 | 18 | 632 | 108 | -83 | -14 |
| 46.0 | 1108 | 131 | 173 | 151 | -438 | -381 |
| 50.8 | 65 | 8 | 984 | -89 | -252 | 23 |
| 54.0 | 5 | 263 | 226 | 244 | -34 | -37 |
| 55.4 | 13 | 138 | 546 | 274 | 86 | 43 |
| 55.9 | 575 | 260 | 107 | -167 | 248 | -386 |
| 58.9 | 4 | 101 | 57 | 76 | -14 | -19 |
| 61.3 | 12 | 6 | 1 | 2 | 3 | 9 |
| 62.9 | 313 | 21 | 340 | 84 | -326 | -80 |
| 66.1 | 12 | 290 | 238 | 263 | -53 | -59 |
| 69.0 | 11 | 202 | 746 | -388 | -91 | 47 |
| 72.6 | 63 | 63 | 372 | 153 | -152 | -63 |
| 76.9 | 6 | 535 | 18 | -98 | 10 | -55 |
| 81.1 | 6 | 200 | 235 | -217 | 37 | -34 |
| 83.3 | 128 | 522 | 1014 | 727 | 360 | 258 |
| 89.6 | 4892 | 1367 | 2678 | 1913 | 3620 | 2586 |
| 91.2 | 681 | 21 | 4 | 9 | 51 | 120 |
| 96.6 | 11 | 205 | 477 | -313 | -72 | 47 |
| 100.7 | 256 | 641 | 266 | 413 | -261 | -405 |
| 102.2 | 6 | 271 | 1 | 20 | 3 | 39 |
| 109.5 | 145 | 3649 | 52 | -437 | -87 | 728 |
| 111.6 | 51 | 29 | 3070 | -297 | 397 | -38 |
| 115.3 | 240 | 619 | 50 | -175 | 109 | -385 |
| 127.0 | 96 | 11 | 207 | 47 | 141 | 32 |
| 127.3 | 677 | 351 | 22 | -87 | -121 | 487 |
| 129.6 | 3695 | 1052 | 415 | -661 | 1239 | -1972 |
| 135.9 | 247 | 571 | 723 | 643 | 423 | 376 |
| 136.4 | 165 | 915 | 135 | -352 | 149 | -389 |
| 142.2 | 11 | 0 | 657 | 11 | 86 | 1 |
| 146.4 | 627 | 2164 | 4 | -89 | 48 | -1165 |
| 151.7 | 3439 | 515 | 216 | 334 | -862 | -1331 |
| 154.7 | 107 | 3459 | 82 | -532 | -94 | 608 |
| 160.5 | 1259 | 296 | 1218 | -600 | 1238 | -610 |
| 163.7 | 8 | 1 | 2978 | 64 | 155 | 3 |
| 165.6 | 231 | 111 | 495 | 234 | 338 | 160 |
| 171.3 | 48 | 213 | 470 | -316 | 151 | -101 |
| 177.5 | 3 | 414 | 815 | -581 | -52 | 37 |
| 180.2 | 1569 | 195 | 0 | -8 | 21 | -554 |
| 182.1 | 176 | 1 | 602 | -28 | -325 | 15 |
| 189.7 | 1005 | 3357 | 760 | -1598 | -874 | 1836 |
| 194.9 | 542 | 42 | 500 | -144 | 520 | -150 |
| 199.2 | 58 | 763 | 40 | -174 | 48 | -211 |
| 200.0 | 81 | 184 | 7 | -36 | -24 | 122 |
| 212.7 | 0 | 112 | 125 | 118 | 3 | 3 |
| 216.0 | 108 | 47 | 317 | -122 | 185 | -71 |
| 221.7 | 0 | 997 | 459 | -677 | 1 | -1 |
| 234.4 | 325 | 28 | 109 | -56 | -188 | 96 |
| 236.6 | 23 | 1075 | 37 | -199 | 29 | -157 |
| 245.6 | 468 | 13 | 1175 | -123 | -741 | 77 |
| 255.1 | 1016 | 461 | 282 | -360 | -535 | 685 |
| 265.5 | 310 | 312 | 562 | -419 | 417 | -311 |
| 276.4 | 71 | 1491 | 464 | -831 | 182 | -326 |
| 285.0 | 126 | 986 | 20 | -140 | 50 | -352 |
| 316.7 | 696 | 1007 | 4537 | -2138 | 1777 | -837 |
| 326.8 | 3646 | 1466 | 12665 | -4310 | -6795 | 2312 |
| 333.2 | 13216 | 0 | 6910 | -6 | -9557 | 9 |
| 338.5 | 17268 | 222 | 4209 | -967 | 8525 | -1959 |
| 349.8 | 2289 | 0 | 49 | 0 | -334 | 1 |
| 358.1 | 1636 | 446 | 165 | 271 | 520 | 854 |
| 374.2 | 1 | 1846 | 27 | 222 | -5 | -43 |
| 378.4 | 73 | 7617 | 2602 | 4452 | -437 | -747 |
| 401.8 | 10 | 4500 | 0 | 18 | -1 | -217 |
| 404.8 | 662 | 13171 | 32 | -645 | -145 | 2953 |
| 407.4 | 225 | 6089 | 1403 | 2923 | 562 | 1171 |
| 454.6 | 89 | 1446 | 582 | -917 | -227 | 358 |
| 481.5 | 235 | 555 | 112 | 249 | -162 | -361 |
| 590.8 | 15671 | 8942 | 11349 | -10074 | -13336 | 11837 |
| 619.6 | 3921 | 14852 | 1826 | 5208 | -2676 | -7631 |
| 633.1 | 1124 | 2102 | 17370 | 6043 | 4418 | 1537 |
| 637.1 | 22407 | 3029 | 2890 | -2959 | -8048 | 8239 |
| 686.6 | 7060 | 13386 | 6139 | -9065 | 6583 | -9721 |
| 721.5 | 19494 | 122 | 4432 | 737 | 9295 | 1545 |
| 724.9 | 14931 | 830 | 12596 | 3234 | -13714 | -3521 |
| 804.0 | 1473 | 28478 | 10667 | 17429 | 3964 | 6477 |
| 860.5 | 2681 | 68720 | 51344 | -59400 | 11732 | -13573 |
| 866.8 | 3330 | 1727 | 53105 | -9577 | 13297 | -2398 |
| 932.6 | 11622 | 5842 | 28532 | 12911 | 18209 | 8240 |
| 944.2 | 1639 | 2010 | 21974 | -6646 | 6000 | -1815 |
| ε∞ | 6.965 | 7.306 | 7.494 | -0.219 | 0.379 | 0.003 |

Each line is a damped oscillator, which adds S/(ω₀² − ω² − iγω) to ε∞. A harmonic calculation gives no γ, so for drawing and tabulating the curves it is set to 3 cm⁻¹ plus 2% of ω₀, which is a setting and not a result. The peaks' heights rest on that, and their areas don't. With the complex index N = √ε, the reflectivity at normal incidence is |(N − 1)/(N + 1)|² and the absorption coefficient is 4πω Im N, with ω in cm⁻¹. Where a line is strong enough for its longitudinal frequency to lie well above it compared with the damping, the real part of the permittivity along its polarisation is negative over much of the range between the two, so light of that polarisation is strongly reflected there (a reststrahlen band), with a peak reflectivity that depends on the assumed damping. The permittivity has off-diagonal entries, which mix the polarisations, so these curves from its diagonal are approximate.

| cm⁻¹ | ε xx (real, imaginary) | ε yy (real, imaginary) | ε zz (real, imaginary) | Reflectivity along x, y, z (%) | Mean absorption (cm⁻¹) |
| --- | --- | --- | --- | --- | --- |
| 10 | 11.08, 0.10 | 14.78, 0.52 | 16.06, 0.48 | 28.9 34.5 36.1 | 5.93 |
| 20 | 11.09, 0.52 | 10.71, 3.47 | 16.07, 4.43 | 29.0 29.8 37.2 | 96.4 |
| 30 | 10.75, 1.67 | 6.51, 5.66 | 9.28, 3.42 | 28.7 27.3 27.5 | 231 |
| 40 | 11.94, 2.38 | 9.48, 2.41 | 13.55, 5.17 | 31.0 26.9 34.8 | 238 |
| 50 | 7.28, 2.07 | 8.96, 1.08 | 9.61, 6.18 | 22.2 25.1 31.4 | 317 |
| 60 | 8.11, 1.27 | 8.32, 1.18 | 7.72, 2.01 | 23.4 23.8 23.1 | 197 |
| 70 | 9.04, 0.57 | 9.00, 1.31 | 7.70, 3.26 | 25.1 25.3 24.6 | 260 |
| 80 | 11.14, 1.00 | 9.68, 1.84 | 10.27, 2.18 | 29.2 26.9 28.2 | 263 |
| 90 | 6.98, 12.48 | 8.50, 3.70 | 6.66, 6.74 | 40.2 26.5 29.7 | 1403 |
| 100 | 5.99, 1.31 | 9.78, 2.42 | 7.13, 1.57 | 18.3 27.5 21.4 | 395 |
| 110 | 7.61, 0.80 | 6.96, 6.71 | 9.53, 4.24 | 22.0 29.8 28.8 | 912 |
| 120 | 8.88, 0.84 | 7.08, 1.01 | 6.57, 0.76 | 24.9 20.9 19.5 | 240 |
| 130 | 6.69, 5.83 | 8.00, 2.36 | 7.64, 1.19 | 27.8 24.1 22.3 | 911 |
| 140 | 6.94, 1.05 | 7.77, 1.56 | 7.67, 1.14 | 20.6 22.9 22.4 | 400 |
| 150 | 8.25, 3.50 | 7.79, 2.74 | 8.29, 0.72 | 25.9 24.1 23.6 | 758 |
| 160 | 6.00, 1.93 | 5.36, 1.57 | 9.41, 2.74 | 19.1 16.9 27.1 | 781 |
| 170 | 6.42, 0.58 | 6.83, 0.65 | 6.42, 1.47 | 19.0 20.1 19.6 | 374 |
| 180 | 6.92, 1.68 | 7.42, 0.86 | 6.88, 1.14 | 21.0 21.6 20.5 | 520 |
| 190 | 6.49, 1.16 | 6.91, 2.82 | 7.05, 0.96 | 19.5 22.4 20.8 | 743 |
| 200 | 6.36, 0.41 | 6.35, 1.02 | 7.06, 0.34 | 18.7 19.0 20.6 | 292 |
| 210 | 6.83, 0.15 | 6.94, 0.32 | 7.60, 0.25 | 20.0 20.2 21.9 | 119 |
| 220 | 7.08, 0.13 | 7.33, 0.67 | 7.66, 0.44 | 20.6 21.3 22.1 | 210 |
| 230 | 7.38, 0.18 | 7.28, 0.34 | 7.79, 0.20 | 21.3 21.1 22.3 | 127 |
| 240 | 7.47, 0.24 | 7.04, 0.44 | 8.11, 0.32 | 21.6 20.5 23.1 | 185 |
| 250 | 7.57, 0.38 | 7.44, 0.22 | 7.78, 0.41 | 21.8 21.5 22.3 | 192 |
| 260 | 7.35, 0.34 | 7.53, 0.26 | 8.04, 0.28 | 21.3 21.7 22.9 | 173 |
| 270 | 7.55, 0.20 | 7.76, 0.36 | 8.11, 0.29 | 21.7 22.3 23.1 | 172 |
| 280 | 7.82, 0.17 | 7.43, 0.61 | 8.24, 0.26 | 22.4 21.6 23.4 | 220 |
| 290 | 8.09, 0.19 | 7.32, 0.30 | 8.61, 0.21 | 23.0 21.2 24.2 | 149 |
| 300 | 8.52, 0.26 | 7.64, 0.14 | 9.13, 0.33 | 24.0 22.0 25.3 | 156 |
| 310 | 9.21, 0.52 | 7.93, 0.22 | 10.07, 0.96 | 25.5 22.7 27.3 | 359 |
| 320 | 10.24, 1.42 | 7.87, 0.46 | 9.90, 2.74 | 27.7 22.6 27.9 | 986 |
| 330 | 10.81, 5.08 | 7.65, 0.46 | 6.91, 4.78 | 31.5 22.0 25.9 | 2349 |
| 340 | 3.59, 6.43 | 7.90, 0.24 | 4.85, 2.43 | 28.2 22.6 17.2 | 2780 |
| 350 | 4.06, 1.95 | 8.23, 0.23 | 5.85, 0.61 | 14.2 23.3 17.4 | 935 |
| 360 | 4.70, 0.94 | 8.55, 0.42 | 6.55, 0.34 | 14.2 24.1 19.2 | 534 |
| 370 | 5.40, 0.33 | 9.21, 1.01 | 7.05, 0.34 | 15.9 25.6 20.5 | 469 |
| 380 | 5.85, 0.20 | 7.71, 2.23 | 6.82, 0.70 | 17.2 23.3 20.1 | 913 |
| 390 | 6.15, 0.14 | 8.30, 1.07 | 6.96, 0.21 | 18.1 23.7 20.3 | 414 |
| 400 | 6.38, 0.19 | 9.31, 3.24 | 7.24, 0.21 | 18.7 27.4 21.0 | 1005 |
| 410 | 6.34, 0.19 | 4.67, 3.05 | 7.11, 0.32 | 18.6 18.5 20.7 | 1324 |
| 420 | 6.48, 0.08 | 5.52, 0.71 | 7.23, 0.10 | 19.0 16.5 21.0 | 326 |
| 430 | 6.61, 0.06 | 6.23, 0.31 | 7.36, 0.07 | 19.3 18.3 21.3 | 152 |
| 440 | 6.70, 0.05 | 6.63, 0.20 | 7.47, 0.06 | 19.6 19.4 21.5 | 111 |
| 450 | 6.79, 0.05 | 6.89, 0.28 | 7.56, 0.11 | 19.8 20.1 21.8 | 156 |
| 460 | 6.84, 0.05 | 6.81, 0.23 | 7.52, 0.10 | 20.0 19.9 21.7 | 138 |
| 470 | 6.92, 0.05 | 6.99, 0.12 | 7.60, 0.05 | 20.2 20.3 21.9 | 81.3 |
| 480 | 6.97, 0.07 | 7.10, 0.16 | 7.66, 0.06 | 20.3 20.6 22.0 | 107 |
| 490 | 7.01, 0.05 | 7.14, 0.09 | 7.71, 0.04 | 20.4 20.7 22.1 | 70.5 |
| 500 | 7.07, 0.04 | 7.24, 0.06 | 7.77, 0.04 | 20.6 21.0 22.3 | 56.0 |
| 510 | 7.14, 0.05 | 7.33, 0.05 | 7.83, 0.04 | 20.7 21.2 22.4 | 55.2 |
| 520 | 7.21, 0.05 | 7.41, 0.05 | 7.90, 0.05 | 20.9 21.4 22.6 | 59.4 |
| 530 | 7.29, 0.06 | 7.49, 0.06 | 7.96, 0.05 | 21.1 21.6 22.7 | 67.9 |
| 540 | 7.38, 0.07 | 7.58, 0.06 | 8.04, 0.06 | 21.3 21.8 22.9 | 82.6 |
| 550 | 7.49, 0.10 | 7.68, 0.08 | 8.14, 0.08 | 21.6 22.1 23.1 | 108 |
| 560 | 7.65, 0.15 | 7.80, 0.11 | 8.26, 0.12 | 22.0 22.3 23.4 | 157 |
| 570 | 7.88, 0.26 | 7.97, 0.18 | 8.44, 0.20 | 22.6 22.8 23.8 | 273 |
| 580 | 8.24, 0.66 | 8.23, 0.42 | 8.72, 0.49 | 23.5 23.4 24.5 | 657 |
| 590 | 7.70, 1.88 | 7.99, 1.15 | 8.35, 1.38 | 23.0 23.1 24.0 | 1925 |
| 600 | 6.82, 0.88 | 7.60, 0.66 | 7.74, 0.67 | 20.2 22.0 22.3 | 1026 |
| 610 | 7.34, 0.61 | 8.06, 0.82 | 8.16, 0.48 | 21.3 23.1 23.2 | 869 |
| 620 | 7.60, 0.97 | 7.42, 1.76 | 8.49, 0.82 | 22.1 22.3 24.1 | 1654 |
| 630 | 7.82, 1.58 | 6.89, 0.98 | 8.39, 1.83 | 23.0 20.4 24.4 | 2061 |
| 640 | 6.07, 2.17 | 6.79, 0.66 | 6.82, 1.34 | 19.6 20.0 20.5 | 2188 |
| 650 | 5.97, 0.75 | 7.02, 0.31 | 7.10, 0.49 | 17.8 20.5 20.7 | 825 |
| 660 | 6.45, 0.39 | 7.30, 0.24 | 7.45, 0.29 | 19.0 21.1 21.5 | 482 |
| 670 | 6.82, 0.35 | 7.57, 0.33 | 7.74, 0.28 | 19.9 21.8 22.2 | 498 |
| 680 | 7.12, 0.59 | 7.77, 0.80 | 7.96, 0.48 | 20.8 22.4 22.8 | 961 |
| 690 | 6.85, 0.78 | 6.88, 1.07 | 7.69, 0.62 | 20.2 20.4 22.2 | 1340 |
| 700 | 7.10, 0.57 | 6.85, 0.40 | 7.83, 0.38 | 20.7 20.0 22.4 | 737 |
| 710 | 7.60, 0.98 | 7.08, 0.21 | 8.15, 0.51 | 22.1 20.6 23.2 | 914 |
| 720 | 7.19, 2.48 | 7.25, 0.19 | 8.15, 1.20 | 22.5 21.0 23.5 | 2112 |
| 730 | 5.22, 1.72 | 7.32, 0.17 | 7.16, 1.01 | 16.8 21.2 21.1 | 1809 |
| 740 | 5.46, 0.62 | 7.44, 0.13 | 7.30, 0.40 | 16.2 21.5 21.2 | 716 |
| 750 | 5.82, 0.30 | 7.57, 0.13 | 7.56, 0.24 | 17.2 21.8 21.8 | 403 |
| 760 | 6.05, 0.18 | 7.72, 0.16 | 7.77, 0.19 | 17.8 22.2 22.3 | 313 |
| 770 | 6.21, 0.12 | 7.90, 0.21 | 7.96, 0.19 | 18.3 22.6 22.7 | 312 |
| 780 | 6.33, 0.10 | 8.13, 0.34 | 8.16, 0.24 | 18.6 23.1 23.2 | 396 |
| 790 | 6.43, 0.10 | 8.46, 0.69 | 8.40, 0.38 | 18.9 23.9 23.7 | 676 |
| 800 | 6.49, 0.14 | 8.36, 1.71 | 8.50, 0.78 | 19.0 24.2 24.1 | 1530 |
| 810 | 6.48, 0.12 | 7.00, 1.50 | 8.15, 0.74 | 19.0 21.1 23.3 | 1479 |
| 820 | 6.54, 0.08 | 7.22, 0.74 | 8.43, 0.53 | 19.2 21.1 23.8 | 838 |
| 830 | 6.61, 0.07 | 7.71, 0.63 | 8.89, 0.63 | 19.4 22.2 24.8 | 813 |
| 840 | 6.69, 0.09 | 8.26, 0.92 | 9.50, 1.05 | 19.6 23.6 26.2 | 1224 |
| 850 | 6.77, 0.16 | 8.78, 2.02 | 10.22, 2.31 | 19.8 25.3 28.2 | 2596 |
| 860 | 6.74, 0.32 | 7.07, 4.08 | 9.01, 5.12 | 19.7 24.8 29.2 | 5843 |
| 870 | 6.55, 0.29 | 4.91, 2.24 | 5.22, 4.39 | 19.2 17.0 22.9 | 5259 |
| 880 | 6.57, 0.14 | 5.30, 0.92 | 4.99, 1.85 | 19.2 16.0 16.4 | 2337 |
| 890 | 6.65, 0.10 | 5.76, 0.48 | 5.75, 0.94 | 19.5 17.1 17.3 | 1169 |
| 900 | 6.73, 0.10 | 6.08, 0.31 | 6.36, 0.65 | 19.7 17.9 18.8 | 797 |
| 910 | 6.82, 0.14 | 6.32, 0.25 | 6.86, 0.65 | 19.9 18.6 20.2 | 763 |
| 920 | 6.91, 0.28 | 6.50, 0.27 | 7.32, 0.98 | 20.2 19.1 21.5 | 1106 |
| 930 | 6.79, 0.59 | 6.55, 0.41 | 7.22, 1.88 | 19.9 19.2 21.9 | 2105 |
| 940 | 6.40, 0.48 | 6.42, 0.36 | 6.21, 2.00 | 18.9 18.9 19.7 | 2212 |
| 950 | 6.36, 0.23 | 6.42, 0.22 | 5.53, 1.31 | 18.7 18.9 17.1 | 1459 |
| 960 | 6.43, 0.11 | 6.50, 0.12 | 5.71, 0.61 | 18.9 19.1 17.0 | 697 |
| 970 | 6.50, 0.07 | 6.58, 0.08 | 6.00, 0.33 | 19.1 19.3 17.7 | 392 |
| 980 | 6.55, 0.04 | 6.65, 0.06 | 6.21, 0.21 | 19.2 19.5 18.3 | 258 |
| 990 | 6.58, 0.03 | 6.70, 0.05 | 6.36, 0.15 | 19.3 19.6 18.7 | 187 |
| 1000 | 6.61, 0.02 | 6.74, 0.04 | 6.48, 0.11 | 19.3 19.7 19.0 | 145 |
| 1010 | 6.63, 0.02 | 6.78, 0.03 | 6.57, 0.09 | 19.4 19.8 19.2 | 117 |
| 1020 | 6.65, 0.02 | 6.81, 0.03 | 6.65, 0.07 | 19.5 19.9 19.5 | 97.2 |
| 1030 | 6.67, 0.01 | 6.84, 0.02 | 6.71, 0.06 | 19.5 20.0 19.6 | 82.8 |
| 1040 | 6.68, 0.01 | 6.86, 0.02 | 6.76, 0.05 | 19.5 20.0 19.8 | 71.8 |
| 1050 | 6.69, 0.01 | 6.88, 0.02 | 6.81, 0.04 | 19.6 20.1 19.9 | 63.2 |
| 1060 | 6.70, 0.01 | 6.90, 0.02 | 6.85, 0.04 | 19.6 20.1 20.0 | 56.3 |
| 1070 | 6.71, 0.01 | 6.92, 0.02 | 6.88, 0.03 | 19.6 20.2 20.1 | 50.5 |
| 1080 | 6.72, 0.01 | 6.94, 0.01 | 6.92, 0.03 | 19.7 20.2 20.2 | 45.8 |
| 1090 | 6.73, 0.01 | 6.95, 0.01 | 6.94, 0.03 | 19.7 20.2 20.2 | 41.8 |

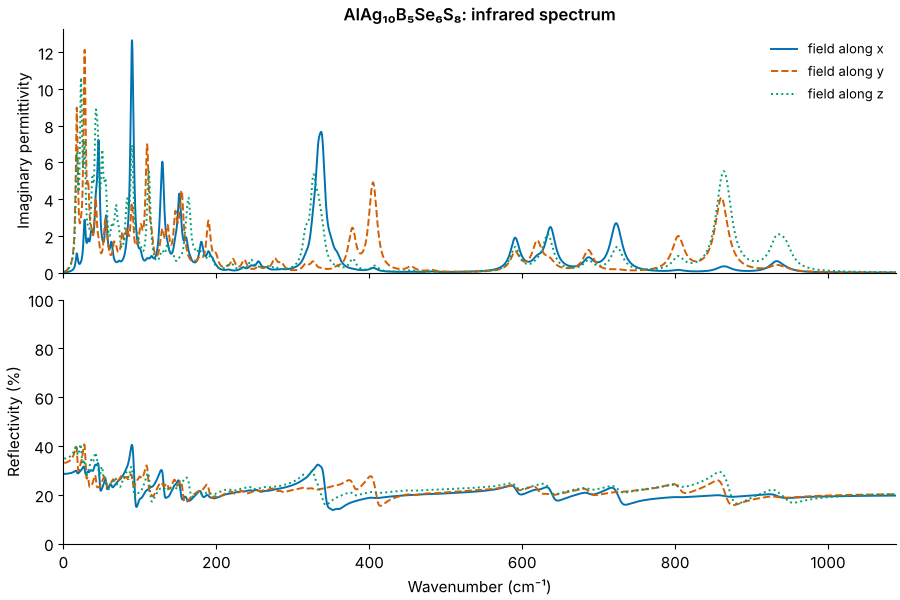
The imaginary permittivity (top) and the reflectivity at normal incidence (bottom) of ordering F1-1 (P1), for light polarised along each Cartesian axis. Each line has an assumed width of 3 cm⁻¹ plus 2% of its frequency.

Without damping, the widest bands of negative permittivity are 339–343 cm⁻¹ along x; 861–865 cm⁻¹ along y; 867–873 cm⁻¹ along z.

## Error bars

The whole strength is 7928 ± 44 km/mol per formula unit. Worked out again, it changes by 43.3 with the Born charges raised by the program's estimate of their error.

The error bars are numerical, and rounded up. They leave out the functional's own error, which is usually the larger, and all effects of temperature.

## Limits

Widths are assumed. Overtones, combinations, free carriers and the shifts that a powder's grains cause are left out.
